# The orderings of Sc2Ti3Si3H30 on framework F3

The nominal charges in Sc2Ti3Si3H30 are Sc +3, Ti +4, Si +4 and H -1. This lists ways in which its elements can be arranged on one framework, each relaxed, atoms and cell together. These energies come from a learned interatomic potential, not from DFT, and are for static structures at zero pressure.

Framework F3 was taken from state S17. In its cell of 38 atoms, Sc and Ti share sites, which gives 10 arrangements. With the shared sites taken as alike it has space group P1, and 1 symmetry operations map the cell on itself. Symmetry leaves 10 distinct ones, and all were relaxed.

The mean cell, in Å and degrees: a 3.167, b 5.237, c 26.143, α 93.0, β 90.9, γ 90.0
Its other atoms, in fractional coordinates:
Si 0.694 0.175 0.746
Si 0.693 0.629 0.742
Si 0.183 0.387 0.660
H 0.713 0.040 0.428
H 0.492 0.580 0.371
H 0.599 0.570 0.250
H 0.507 0.553 0.135
H 0.235 0.958 0.946
H 0.766 0.943 0.067
H 0.631 0.491 0.384
H 0.988 0.069 0.206
H 0.169 0.190 0.554
H 0.115 0.637 0.486
H 0.681 0.888 0.647
H 0.622 0.407 0.920
H 0.668 0.395 0.551
H 0.251 0.981 0.974
H 0.707 0.868 0.850
H 0.206 0.505 0.485
H 0.158 0.081 0.332
H 0.100 0.971 0.190
H 0.696 0.047 0.085
H 0.159 0.536 0.018
H 0.384 0.460 0.149
H 0.027 0.981 0.318
H 0.698 0.489 0.270
H 0.805 0.500 0.920
H 0.698 0.063 0.457
H 0.670 0.788 0.550
H 0.210 0.222 0.854
H 0.176 0.905 0.606
H 0.251 0.440 0.034
H 0.207 0.628 0.851
The shared sites:
1 0.202 0.915 0.809
2 0.186 0.892 0.682
3 0.674 0.102 0.592
4 0.706 0.435 0.836
5 0.172 0.573 0.569

Each line gives the elements on the shared sites in that order, the space group before relaxing if it isn't P1, the number of arrangements that symmetry makes the same as this one, the relaxed volume in Å³/atom, and the energy in meV per atom above the lowest state of Sc2Ti3Si3H30 that the search found. 

Ti Sc Ti Sc Ti, ×1, 11.44, +32.4
Ti Sc Sc Ti Ti, ×1, 11.47, +40.8
Sc Sc Ti Ti Ti, ×1, 11.47, +44.8
Ti Sc Ti Ti Sc, ×1, 11.39, +31.7
Sc Ti Ti Sc Ti, ×1, 11.40, +19.6
Sc Ti Sc Ti Ti, ×1, 11.42, +21.7
Ti Ti Sc Sc Ti, ×1, 11.37, +10.7
Ti Ti Ti Sc Sc, ×1, 11.29, +2.3
Ti Ti Sc Ti Sc, ×1, 11.44, +9.1
Sc Ti Ti Ti Sc, ×1, 11.36, +15.6

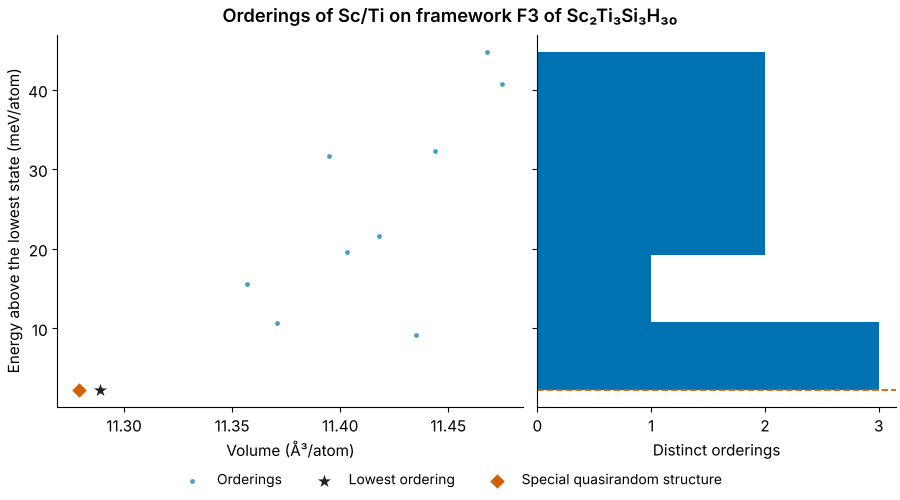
The 10 distinct orderings of Sc/Ti in the 38-atom cell of framework F3 lie from +2.3 to +44.8 meV/atom once relaxed. The special quasirandom structure lies at +2.3. The mean over all arrangements is +22.9.
